# The search for the structures of Mn2NiHgO6

The nominal charges in Mn2NiHgO6 are Mn +4, Ni +2, Hg +2 and O -2. A search relaxed 31362 starts, in cells of up to 60 atoms, and found 2404 distinct states, numbered from the lowest. These energies come from a learned interatomic potential, not from DFT, and are for static structures at zero pressure. They are in meV per atom above the lowest state. A structure is given by its space group, its conventional cell in Å and degrees, and one atom of each site, with its Wyckoff position and fractional coordinates. Wave vectors and meshes refer to the primitive cell that was calculated, which isn't always the one printed. An atom's neighbours are those within 1.2 times the distance of its nearest, with each distance scaled by the two atoms' covalent radii, and any within the sum of those radii.

## The course of the search

Of the states, 5 lie within 5 meV/atom of the lowest, 32 within 10, 440 within 25, 1017 within 50 and 1370 within 100. After the first search, 3 more lineages each began from starts of their own, and then all were merged. Before the merger the first search ended at 0.0 meV/atom, and the others at +3.5, +3.5 and 0.0. Of the single starts from known types or random cells, 4 relaxed straight to the lowest state, or were merged with one that did; a search can also get there by changing other states. Within 50 meV/atom of it, starts reached 1012 states, 689 of them only once and 103 twice. By the Chao1 estimate about 2279 more in that range were missed.

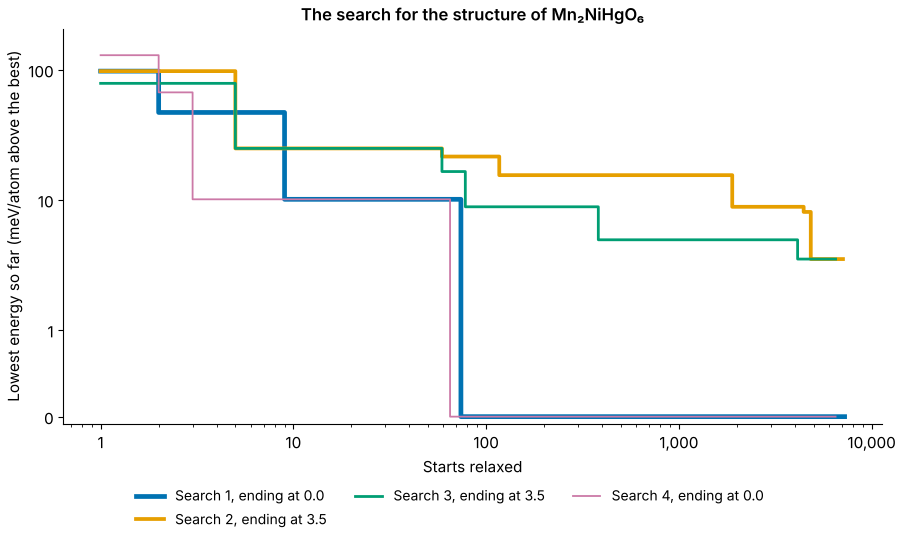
The lowest energy against the number of starts in 4 independent searches, which ended at 0.0, 3.5, 3.5 and 0.0 meV/atom above the lowest state. They were then merged, and 3,960 more starts, not shown, found nothing lower. The energy axis is linear up to 1 meV/atom and logarithmic above.

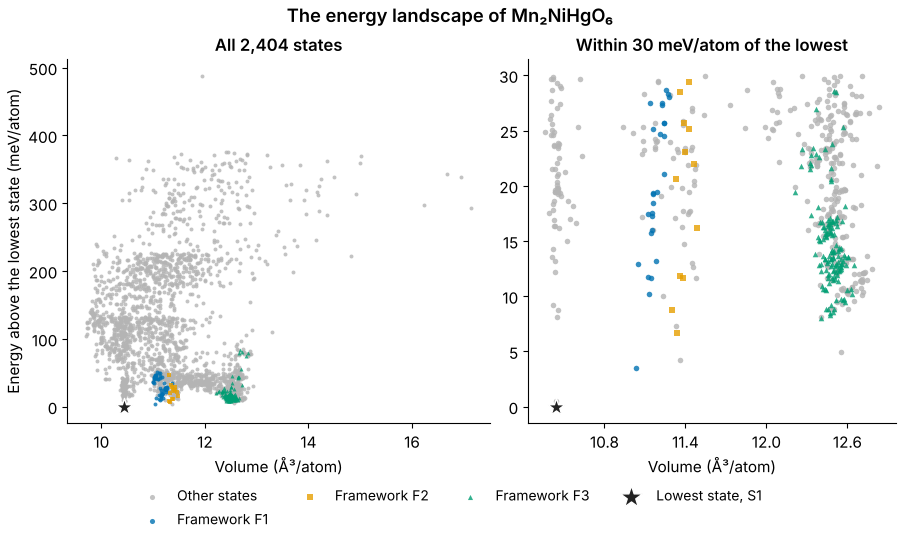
The energy and volume of the 2,404 states that the search relaxed fully, of which 555 lie within 30 meV/atom of the lowest. The lowest, S1, has space group R-3 and 10.44 Å³/atom. Only the lower starts were followed to the end, so high states are under-counted. A framework's colour marks any state that loosely matches its geometry, in a cell of any size.

## The low-lying structures

S1, with 20 atoms in the cell that was calculated:
R-3; a 5.011, b 5.011, c 28.799, α 90.0, β 90.0, γ 120.0
Mn 6c 0.333 0.667 0.240
Mn 6c 0.667 0.333 0.247
Ni 6c 0.000 0.000 0.177
Hg 6c 0.000 0.000 0.313
O 18f 0.983 0.348 0.208
O 18f 0.394 0.405 0.282
Mn has 6 O at 1.86–1.92 Å; Ni has 6 O at 2.00–2.15 Å; Hg has 6 O at 2.20–2.55 Å.
Volume 10.44 Å³/atom. Energy 0.0 meV/atom.
By those neighbours, the Mn polyhedra share edges with one another and form sheets; the Ni polyhedra share edges with one another and form sheets; the Hg polyhedra share edges with one another and form sheets. All the bonds between cations and anions together form a three-dimensional network.

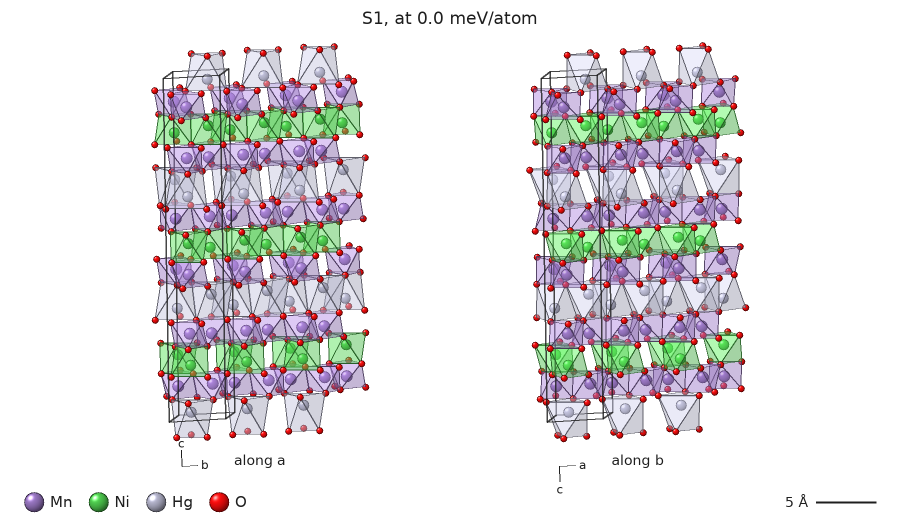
S1, at 0.0 meV/atom, seen along a (left) and along b (right), with its conventional cell outlined. Polyhedra are drawn round Mn, Ni and Hg.

S2, with 40 atoms in the cell that was calculated:
R-3c; a 5.000, b 5.000, c 57.880, α 90.0, β 90.0, γ 120.0
Mn 12c 0.667 0.333 0.297
Mn 12c 0.000 0.000 0.207
Ni 12c 0.333 0.667 0.328
Hg 12c 0.667 0.333 0.241
O 36f 0.635 0.651 0.354
O 36f 0.070 0.346 0.224
Mn has 6 O at 1.86–1.92 Å; Ni has 6 O at 2.00–2.15 Å; Hg has 6 O at 2.21–2.53 Å.
Volume 10.44 Å³/atom. Energy +0.5 meV/atom.
By those neighbours, the Mn polyhedra share edges with one another and form sheets; the Ni polyhedra share edges with one another and form sheets; the Hg polyhedra share edges with one another and form sheets. All the bonds between cations and anions together form a three-dimensional network.

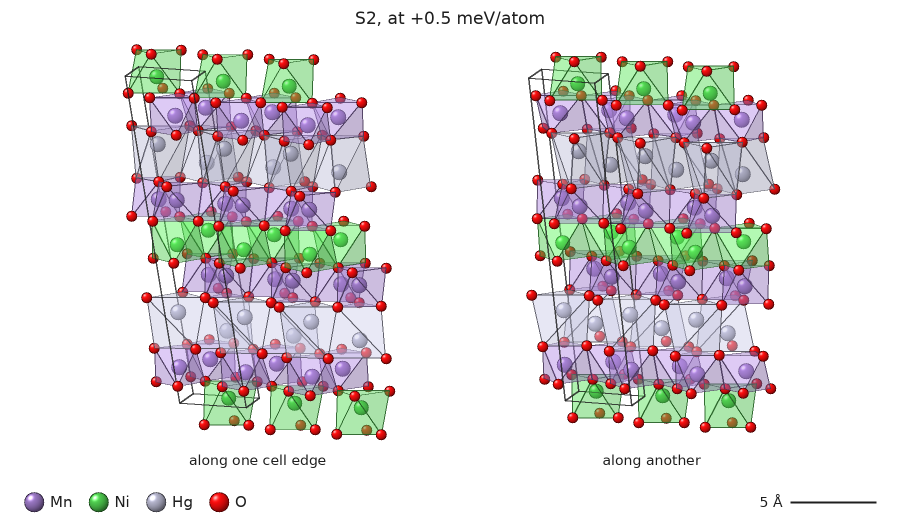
S2, at +0.5 meV/atom, seen along one cell edge (left) and along another (right), with its smallest cell outlined. Polyhedra are drawn round Mn, Ni and Hg where four to nine neighbours enclose it.

S3, with 20 atoms in the cell that was calculated:
P-1; a 4.961, b 5.890, c 8.201, α 74.7, β 80.5, γ 73.6
Mn 2i 0.505 0.178 0.342
Mn 2i 0.988 0.355 0.169
Ni 1g 0.000 0.500 0.500
Ni 1b 0.000 0.000 0.500
Hg 2i 0.346 0.809 0.109
O 2i 0.228 0.474 0.273
O 2i 0.715 0.854 0.443
O 2i 0.767 0.334 0.388
O 2i 0.817 0.659 0.047
O 2i 0.760 0.949 0.727
O 2i 0.264 0.808 0.861
Mn has 6 O at 1.85–1.94 Å; Ni has 6 O at 2.02–2.15 Å; Hg has 4 O at 2.11–2.27 Å.
Volume 11.04 Å³/atom. Energy +3.5 meV/atom.
By those neighbours, the Mn polyhedra share edges with one another and form sheets; the Ni polyhedra share edges with one another and form chains; no two Hg share an anion. All the bonds between cations and anions together form a three-dimensional network.

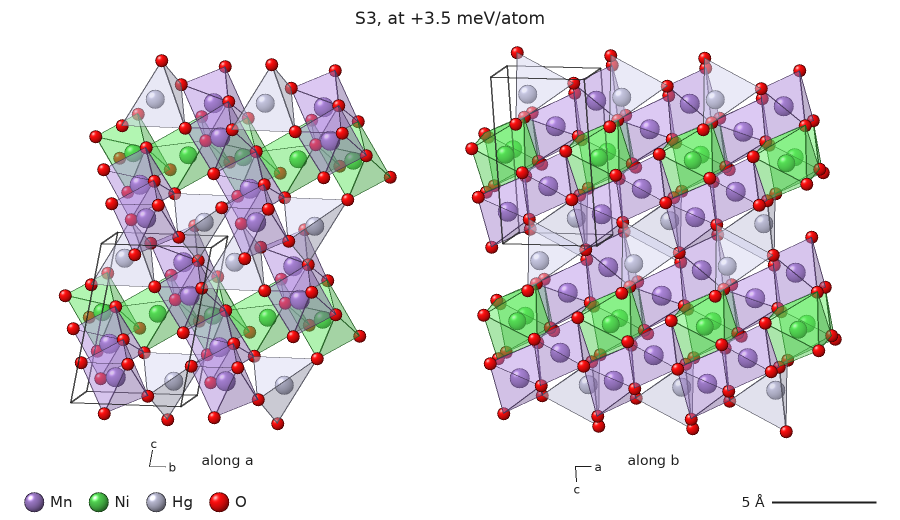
S3, at +3.5 meV/atom, seen along a (left) and along b (right), with its conventional cell outlined. Polyhedra are drawn round Mn, Ni and Hg.

S4, with 30 atoms in the cell that was calculated:
P-1; a 4.972, b 8.280, c 8.635, α 77.4, β 85.0, γ 79.5
Mn 2i 0.898 0.248 0.702
Mn 2i 0.441 0.125 0.590
Mn 2i 0.234 0.548 0.066
Ni 1h 0.500 0.500 0.500
Ni 2i 0.327 0.355 0.818
Hg 2i 0.051 0.804 0.721
Hg 1d 0.500 0.000 0.000
O 2i 0.207 0.339 0.602
O 2i 0.664 0.456 0.724
O 2i 0.995 0.251 0.907
O 2i 0.134 0.047 0.701
O 2i 0.717 0.263 0.511
O 2i 0.588 0.139 0.789
O 2i 0.527 0.650 0.968
O 2i 0.080 0.563 0.864
O 2i 0.365 0.093 0.396
Mn has 6 O at 1.83–1.96 Å; Ni has 6 O at 2.02–2.16 Å; Hg has 2 or 4 O at 1.99–2.34 Å.
Volume 11.36 Å³/atom. Energy +4.2 meV/atom.
By those neighbours, the Mn polyhedra share edges with one another and form sheets; the Ni polyhedra share edges with one another and form isolated groups; no two Hg share an anion. All the bonds between cations and anions together form a three-dimensional network.

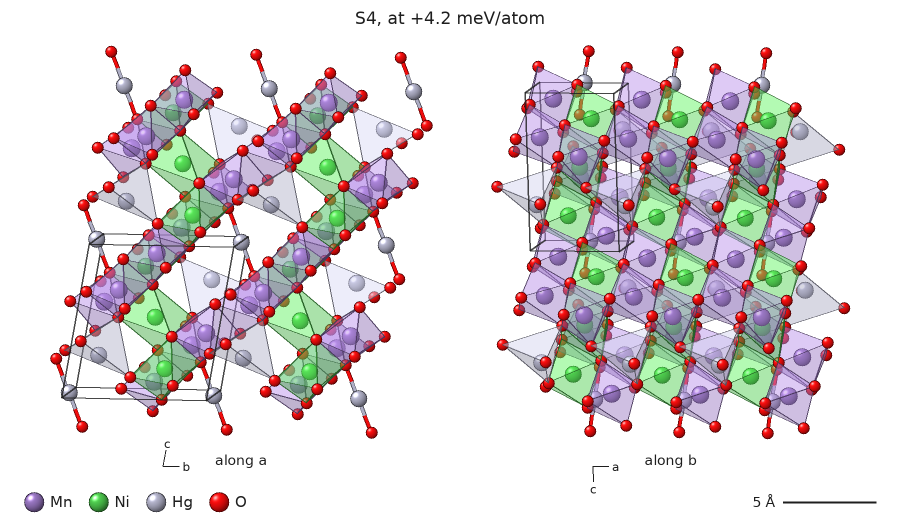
S4, at +4.2 meV/atom, seen along a (left) and along b (right), with its conventional cell outlined. Polyhedra are drawn round Mn, Ni and Hg where four to nine neighbours enclose it.

S5, with 20 atoms in the cell that was calculated:
P-1; a 5.788, b 6.379, c 7.635, α 109.4, β 100.4, γ 101.6
Mn 2i 0.929 0.998 0.665
Mn 2i 0.254 0.005 0.997
Ni 2i 0.580 0.984 0.327
Hg 1h 0.500 0.500 0.500
Hg 1c 0.000 0.500 0.000
O 2i 0.398 0.177 0.486
O 2i 0.923 0.169 0.507
O 2i 0.427 0.832 0.847
O 2i 0.924 0.829 0.835
O 2i 0.233 0.178 0.843
O 2i 0.769 0.180 0.843
Mn has 6 O at 1.85–1.97 Å; Ni has 6 O at 2.00–2.05 Å; Hg has 2 O at 1.99–2.02 Å.
Volume 12.55 Å³/atom. Energy +4.9 meV/atom.
By those neighbours, the Mn polyhedra share edges with one another and form sheets; the Ni polyhedra share edges with one another and form isolated groups; no two Hg share an anion. All the bonds between cations and anions together form a three-dimensional network.

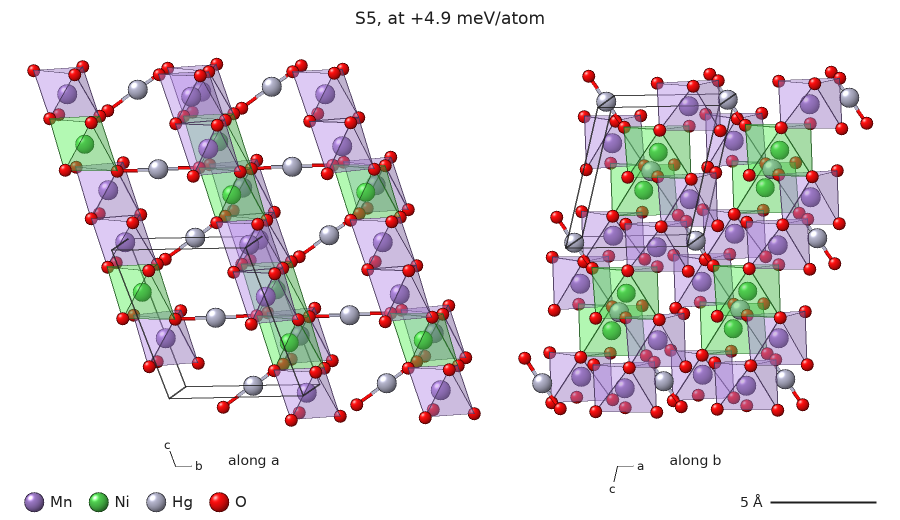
S5, at +4.9 meV/atom, seen along a (left) and along b (right), with its conventional cell outlined. Polyhedra are drawn round Mn and Ni.

S6, with 60 atoms in the cell that was calculated:
P1; a 4.971, b 10.547, c 13.218, α 92.8, β 99.9, γ 93.7
Mn 0.889 0.230 0.521
Mn 0.445 0.233 0.636
Mn 0.238 0.757 0.692
Mn 0.765 0.240 0.302
Mn 0.559 0.762 0.357
Mn 0.108 0.774 0.473
Mn 0.900 0.724 0.023
Mn 0.443 0.730 0.141
Mn 0.233 0.255 0.190
Mn 0.770 0.739 0.805
Mn 0.553 0.263 0.854
Mn 0.098 0.269 0.973
Ni 0.504 0.999 0.498
Ni 0.332 0.235 0.411
Ni 0.672 0.759 0.582
Ni 0.500 0.497 0.998
Ni 0.331 0.730 0.911
Ni 0.670 0.264 0.083
Hg 0.044 0.955 0.237
Hg 0.502 0.997 0.997
Hg 0.957 0.038 0.758
Hg 0.023 0.452 0.747
Hg 0.299 0.495 0.524
Hg 0.951 0.539 0.260
O 0.211 0.134 0.526
O 0.666 0.135 0.408
O 0.993 0.329 0.417
O 0.142 0.340 0.617
O 0.723 0.126 0.611
O 0.590 0.328 0.535
O 0.529 0.155 0.188
O 0.016 0.668 0.577
O 0.340 0.864 0.588
O 0.475 0.839 0.807
O 0.082 0.149 0.285
O 0.919 0.846 0.709
O 0.873 0.673 0.372
O 0.354 0.154 0.749
O 0.633 0.845 0.244
O 0.788 0.865 0.470
O 0.405 0.670 0.462
O 0.283 0.875 0.385
O 0.211 0.629 0.026
O 0.669 0.631 0.907
O 0.995 0.826 0.919
O 0.134 0.824 0.124
O 0.721 0.621 0.110
O 0.590 0.822 0.035
O 0.530 0.655 0.689
O 0.004 0.167 0.075
O 0.332 0.361 0.087
O 0.470 0.339 0.304
O 0.086 0.650 0.785
O 0.917 0.347 0.209
O 0.862 0.170 0.870
O 0.368 0.647 0.252
O 0.629 0.348 0.743
O 0.788 0.364 0.968
O 0.409 0.171 0.959
O 0.279 0.373 0.886
Mn has 6 O at 1.82–1.96 Å; Ni has 6 O at 2.01–2.16 Å; Hg has 2 to 5 O at 1.99–2.51 Å.
Volume 11.34 Å³/atom. Energy +6.6 meV/atom.
By those neighbours, the Mn polyhedra share edges with one another and form sheets; the Ni polyhedra share edges with one another and form isolated groups; the Hg polyhedra share corners with one another and form isolated groups. All the bonds between cations and anions together form a three-dimensional network.

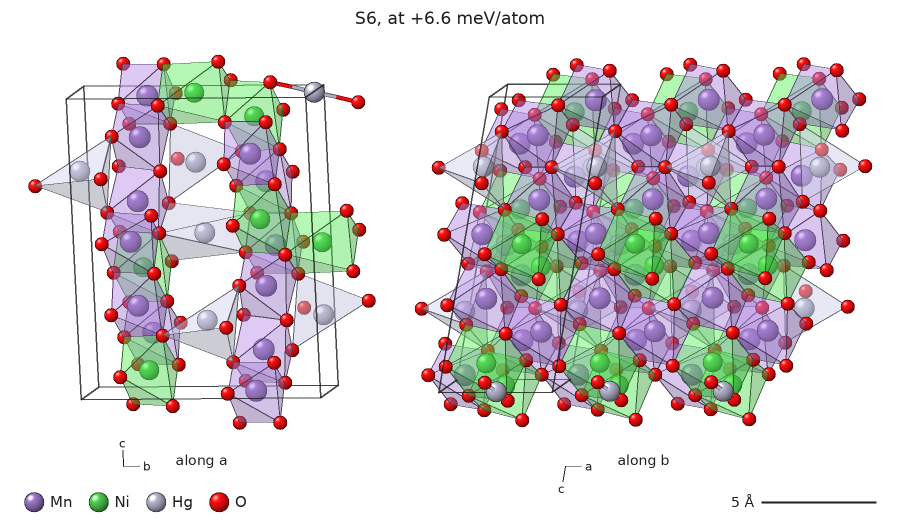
S6, at +6.6 meV/atom, seen along a (left) and along b (right), with its conventional cell outlined. Polyhedra are drawn round Mn, Ni and Hg where four to nine neighbours enclose it.

S7, with 60 atoms in the cell that was calculated:
P1; a 8.260, b 9.577, c 9.944, α 116.0, β 100.4, γ 96.1
Mn 0.246 0.296 0.200
Mn 0.124 0.407 0.477
Mn 0.548 0.935 0.847
Mn 0.454 0.068 0.148
Mn 0.875 0.589 0.513
Mn 0.751 0.704 0.799
Mn 0.246 0.297 0.697
Mn 0.128 0.412 0.984
Mn 0.548 0.936 0.348
Mn 0.451 0.064 0.645
Mn 0.879 0.598 0.020
Mn 0.751 0.700 0.296
Ni 0.499 0.500 0.497
Ni 0.347 0.177 0.419
Ni 0.647 0.819 0.571
Ni 0.500 0.502 0.998
Ni 0.356 0.184 0.925
Ni 0.654 0.824 0.074
Hg 0.795 0.300 0.639
Hg 0.002 0.001 0.754
Hg 0.196 0.720 0.382
Hg 0.806 0.275 0.110
Hg 0.971 0.036 0.352
Hg 0.198 0.728 0.888
O 0.335 0.394 0.590
O 0.455 0.276 0.304
O 0.254 0.094 0.047
O 0.037 0.280 0.566
O 0.263 0.490 0.384
O 0.134 0.211 0.307
O 0.655 0.035 0.253
O 0.750 0.909 0.946
O 0.544 0.726 0.692
O 0.349 0.969 0.746
O 0.559 0.136 0.523
O 0.438 0.863 0.469
O 0.660 0.603 0.405
O 0.090 0.598 0.619
O 0.905 0.397 0.376
O 0.546 0.726 0.192
O 0.862 0.789 0.687
O 0.734 0.512 0.613
O 0.340 0.399 0.092
O 0.454 0.276 0.800
O 0.246 0.090 0.545
O 0.049 0.301 0.081
O 0.261 0.488 0.879
O 0.138 0.213 0.811
O 0.649 0.033 0.748
O 0.752 0.910 0.449
O 0.865 0.794 0.194
O 0.353 0.967 0.244
O 0.563 0.138 0.025
O 0.441 0.865 0.971
O 0.953 0.698 0.912
O 0.099 0.607 0.118
O 0.906 0.400 0.886
O 0.663 0.606 0.907
O 0.953 0.702 0.417
O 0.738 0.513 0.114
Mn has 6 O at 1.82–1.96 Å; Ni has 6 O at 2.01–2.17 Å; Hg has 2 or 4 O at 1.99–2.53 Å (uncounted ones from 2.61).
Volume 11.33 Å³/atom. Energy +7.3 meV/atom.
By those neighbours, the Mn polyhedra share edges with one another and form sheets; the Ni polyhedra share edges with one another and form isolated groups; the Hg polyhedra share corners with one another and form isolated groups. All the bonds between cations and anions together form a three-dimensional network.

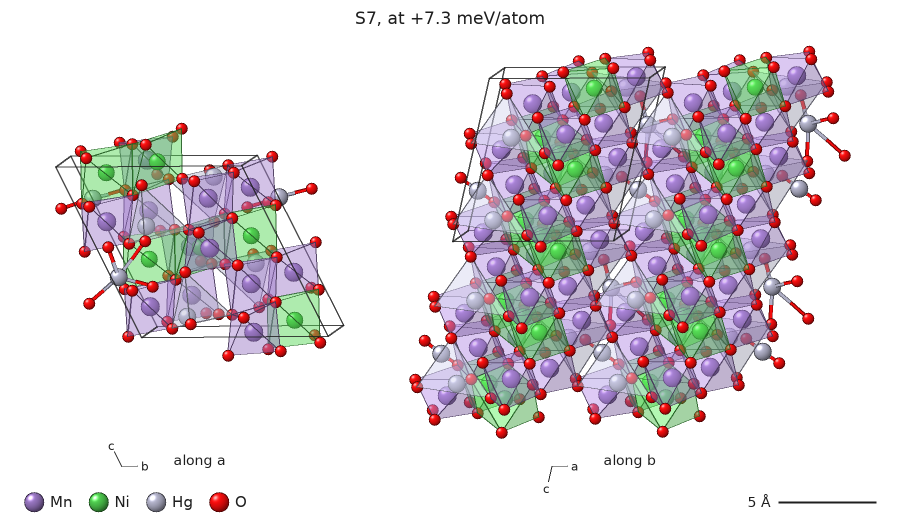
S7, at +7.3 meV/atom, seen along a (left) and along b (right), with its conventional cell outlined. Polyhedra are drawn round Mn, Ni and Hg where four to nine neighbours enclose it.

S8, with 20 atoms in the cell that was calculated:
P-1; a 4.987, b 5.019, c 11.576, α 85.4, β 80.6, γ 60.2
Mn 2i 0.092 0.149 0.255
Mn 2i 0.260 0.147 0.745
Ni 2i 0.420 0.501 0.242
Hg 1h 0.500 0.500 0.500
Hg 1c 0.000 0.500 0.000
O 2i 0.962 0.152 0.660
O 2i 0.615 0.846 0.660
O 2i 0.270 0.499 0.659
O 2i 0.914 0.499 0.837
O 2i 0.189 0.859 0.835
O 2i 0.451 0.861 0.165
Mn has 6 O at 1.84–1.98 Å; Ni has 6 O at 2.02–2.07 Å; Hg has 2 O at 2.00–2.01 Å.
Volume 12.41 Å³/atom. Energy +8.1 meV/atom.
By those neighbours, the Mn polyhedra share edges with one another and form sheets; no two Ni share an anion; no two Hg share an anion. All the bonds between cations and anions together form a three-dimensional network.

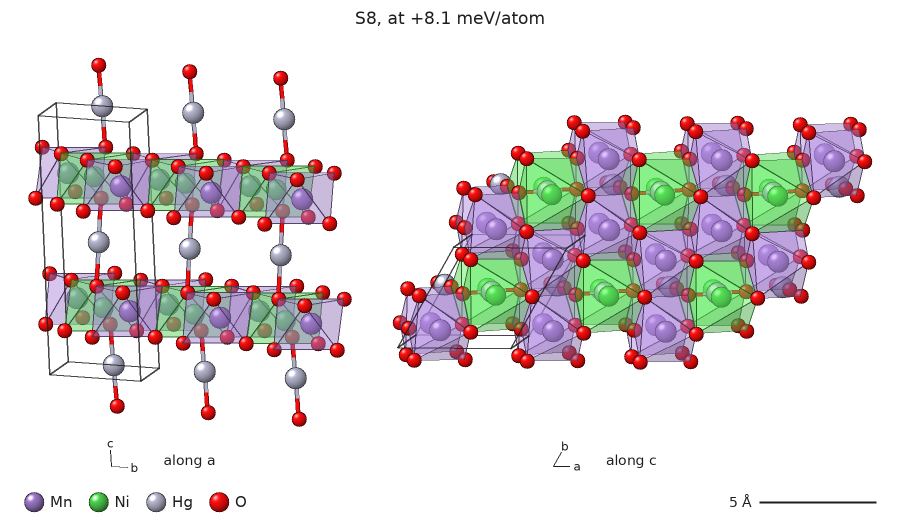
S8, at +8.1 meV/atom, seen along a (left) and along c (right), with its conventional cell outlined. Polyhedra are drawn round Mn and Ni.

S9, with 40 atoms in the cell that was calculated:
P-1; a 5.005, b 5.007, c 19.465, α 97.1, β 90.2, γ 120.0
Mn 2i 0.457 0.405 0.864
Mn 2i 0.208 0.926 0.132
Mn 2i 0.619 0.742 0.361
Mn 2i 0.044 0.585 0.629
Ni 2i 0.090 0.674 0.765
Ni 2i 0.254 0.013 0.266
Hg 2i 0.841 0.192 0.033
Hg 2i 0.677 0.853 0.530
O 2i 0.366 0.609 0.688
O 2i 0.532 0.946 0.188
O 2i 0.906 0.658 0.188
O 2i 0.756 0.716 0.812
O 2i 0.259 0.624 0.077
O 2i 0.146 0.180 0.923
O 2i 0.456 0.226 0.078
O 2i 0.747 0.321 0.688
O 2i 0.922 0.060 0.312
O 2i 0.098 0.278 0.577
O 2i 0.319 0.521 0.423
O 2i 0.299 0.896 0.577
Mn has 6 O at 1.86–1.94 Å; Ni has 6 O at 1.99–2.17 Å; Hg has 4 or 6 O at 2.18–2.58 Å (uncounted ones from 2.64).
Volume 10.45 Å³/atom. Energy +8.1 meV/atom.
By those neighbours, the Mn polyhedra share edges with one another and form sheets; the Ni polyhedra share edges with one another and form sheets; the Hg polyhedra share edges with one another and form isolated groups and sheets. All the bonds between cations and anions together form a three-dimensional network.

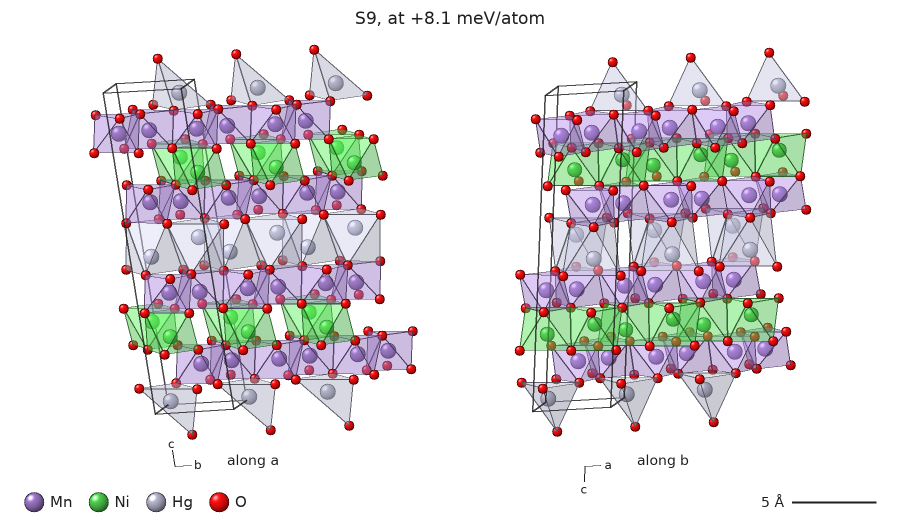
S9, at +8.1 meV/atom, seen along a (left) and along b (right), with its conventional cell outlined. Polyhedra are drawn round Mn, Ni and Hg.

S10, with 20 atoms in the cell that was calculated:
Cmc21; a 8.711, b 4.987, c 11.419, α 90.0, β 90.0, γ 90.0
Mn 8b 0.824 0.830 0.997
Ni 4a 0.000 0.669 0.509
Hg 4a 0.000 0.147 0.751
O 8b 0.680 0.351 0.587
O 4a 0.000 0.305 0.589
O 4a 0.000 0.984 0.911
O 8b 0.674 0.003 0.912
Mn has 6 O at 1.84–1.98 Å; Ni has 6 O at 2.02–2.06 Å; Hg has 2 O at 2.00–2.01 Å.
Volume 12.40 Å³/atom. Energy +8.1 meV/atom.
By those neighbours, the Mn polyhedra share edges with one another and form sheets; no two Ni share an anion; no two Hg share an anion. All the bonds between cations and anions together form a three-dimensional network.

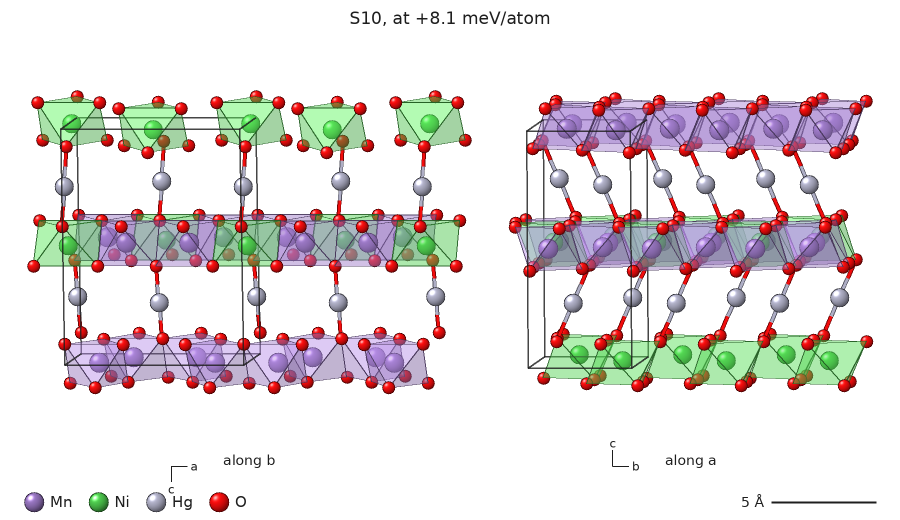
S10, at +8.1 meV/atom, seen along b (left) and along a (right), with its conventional cell outlined. Polyhedra are drawn round Mn and Ni.

S11, with 30 atoms in the cell that was calculated:
C2/m; a 4.992, b 8.704, c 17.324, α 90.0, β 96.3, γ 90.0
Mn 8j 0.613 0.176 0.838
Mn 4h 0.500 0.176 0.500
Ni 4i 0.111 0.000 0.829
Ni 2c 0.000 0.000 0.500
Hg 4i 0.561 0.000 0.668
Hg 2a 0.000 0.000 0.000
O 8j 0.409 0.320 0.778
O 4i 0.454 0.000 0.777
O 8j 0.807 0.327 0.894
O 4i 0.789 0.000 0.895
O 8j 0.300 0.325 0.442
O 4i 0.336 0.000 0.440
Mn has 6 O at 1.84–1.98 Å; Ni has 6 O at 2.02–2.07 Å; Hg has 2 O at 2.00–2.01 Å.
Volume 12.47 Å³/atom. Energy +8.3 meV/atom.
By those neighbours, the Mn polyhedra share edges with one another and form sheets; no two Ni share an anion; no two Hg share an anion. All the bonds between cations and anions together form a three-dimensional network.

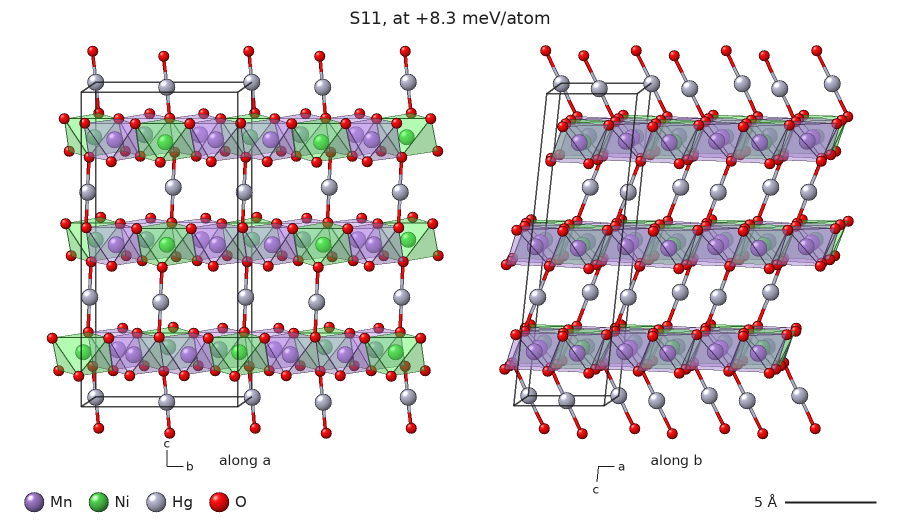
S11, at +8.3 meV/atom, seen along a (left) and along b (right), with its conventional cell outlined. Polyhedra are drawn round Mn and Ni.

S12, with 30 atoms in the cell that was calculated:
P1; a 4.992, b 5.016, c 17.316, α 87.0, β 83.9, γ 60.2
Mn 0.130 0.648 0.169
Mn 0.777 0.352 0.169
Mn 0.677 0.647 0.500
Mn 0.325 0.351 0.500
Mn 0.226 0.647 0.831
Mn 0.874 0.352 0.831
Ni 0.455 0.000 0.161
Ni 0.001 0.999 0.500
Ni 0.548 0.999 0.839
Hg 0.002 0.000 0.000
Hg 0.579 0.999 0.332
Hg 0.425 0.999 0.668
O 0.476 0.360 0.109
O 0.111 0.000 0.108
O 0.836 0.640 0.109
O 0.086 0.347 0.225
O 0.779 0.000 0.226
O 0.434 0.653 0.225
O 0.669 0.350 0.442
O 0.382 0.999 0.440
O 0.333 0.648 0.558
O 0.983 0.350 0.558
O 0.620 0.999 0.560
O 0.020 0.648 0.442
O 0.570 0.347 0.775
O 0.225 0.999 0.774
O 0.917 0.652 0.775
O 0.168 0.359 0.891
O 0.893 0.000 0.892
O 0.528 0.640 0.891
Mn has 6 O at 1.84–1.98 Å; Ni has 6 O at 2.02–2.07 Å; Hg has 2 O at 2.00–2.01 Å.
Volume 12.47 Å³/atom. Energy +8.4 meV/atom.
By those neighbours, the Mn polyhedra share edges with one another and form sheets; no two Ni share an anion; no two Hg share an anion. All the bonds between cations and anions together form a three-dimensional network.

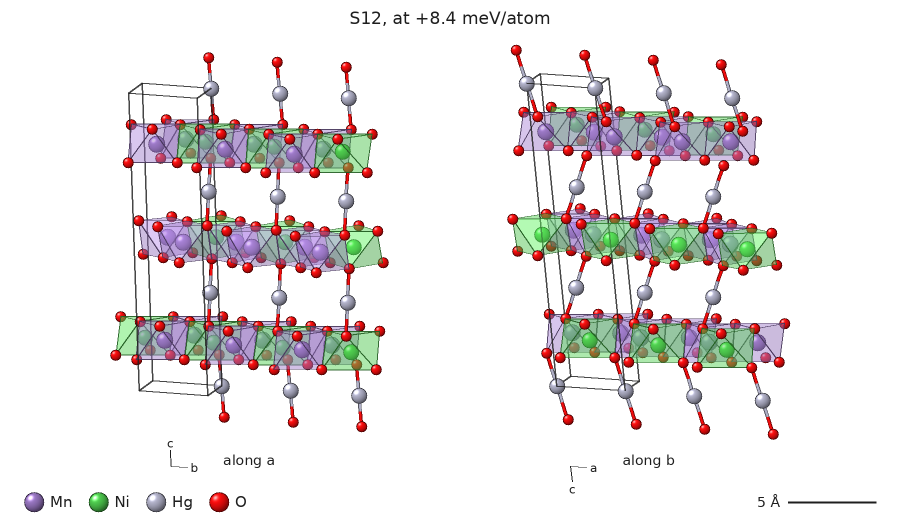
S12, at +8.4 meV/atom, seen along a (left) and along b (right), with its conventional cell outlined. Polyhedra are drawn round Mn and Ni.

S13, with 40 atoms in the cell that was calculated:
C2/m; a 4.994, b 8.700, c 23.082, α 90.0, β 94.5, γ 90.0
Mn 4h 0.500 0.324 0.500
Mn 8j 0.076 0.176 0.753
Mn 4g 0.000 0.324 0.000
Ni 4i 0.425 0.000 0.254
Ni 2a 0.000 0.000 0.000
Ni 2d 0.500 0.000 0.500
Hg 4i 0.563 0.000 0.125
Hg 4i 0.042 0.000 0.626
O 4i 0.625 0.000 0.955
O 8j 0.806 0.325 0.457
O 4i 0.754 0.000 0.205
O 8j 0.379 0.180 0.708
O 4i 0.842 0.000 0.455
O 8j 0.338 0.325 0.043
O 4i 0.924 0.000 0.707
O 8j 0.236 0.174 0.205
Mn has 6 O at 1.84–1.98 Å; Ni has 6 O at 2.02–2.07 Å; Hg has 2 O at 2.00–2.01 Å.
Volume 12.50 Å³/atom. Energy +8.5 meV/atom.
By those neighbours, the Mn polyhedra share edges with one another and form sheets; no two Ni share an anion; no two Hg share an anion. All the bonds between cations and anions together form a three-dimensional network.

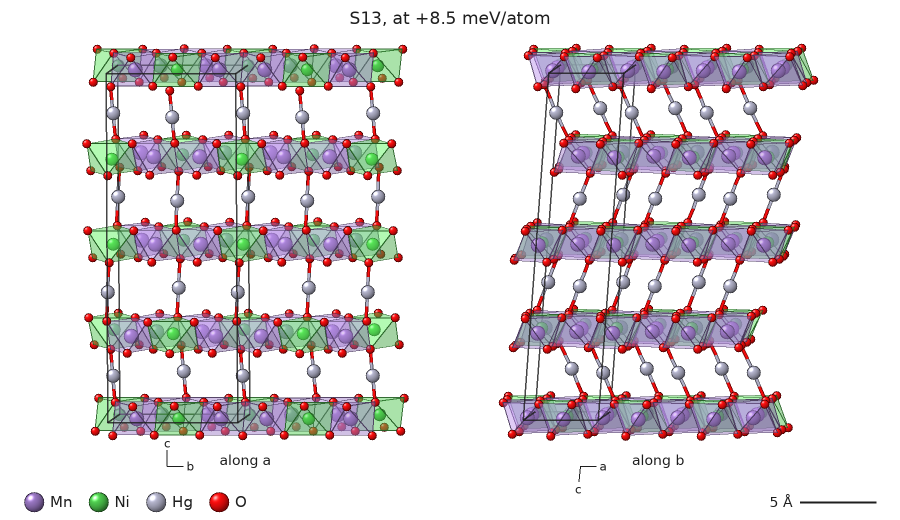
S13, at +8.5 meV/atom, seen along a (left) and along b (right), with its conventional cell outlined. Polyhedra are drawn round Mn and Ni.

S14, with 30 atoms in the cell that was calculated:
P1; a 4.969, b 8.213, c 8.674, α 76.9, β 84.1, γ 80.3
Mn 0.905 0.204 0.221
Mn 0.460 0.086 0.109
Mn 0.244 0.579 0.516
Mn 0.796 0.450 0.413
Mn 0.581 0.878 0.879
Mn 0.112 0.782 0.751
Ni 0.847 0.831 0.317
Ni 0.015 0.982 0.993
Ni 0.679 0.672 0.641
Hg 0.056 0.354 0.847
Hg 0.386 0.130 0.536
Hg 0.342 0.536 0.113
O 0.624 0.069 0.302
O 0.014 0.785 0.542
O 0.568 0.668 0.423
O 0.135 0.994 0.209
O 0.678 0.877 0.089
O 0.072 0.596 0.328
O 0.945 0.463 0.609
O 0.358 0.083 0.905
O 0.881 0.979 0.781
O 0.478 0.376 0.514
O 0.990 0.235 0.415
O 0.435 0.887 0.679
O 0.260 0.771 0.951
O 0.725 0.426 0.216
O 0.212 0.292 0.097
O 0.815 0.677 0.851
O 0.332 0.575 0.726
O 0.763 0.199 0.025
Mn has 6 O at 1.84–1.96 Å; Ni has 6 O at 2.02–2.16 Å; Hg has 4 or 5 O at 2.09–2.45 Å.
Volume 11.30 Å³/atom. Energy +8.8 meV/atom.
By those neighbours, the Mn polyhedra share edges with one another and form sheets; the Ni polyhedra share edges with one another and form isolated groups; the Hg polyhedra share corners with one another and form isolated groups. All the bonds between cations and anions together form a three-dimensional network.

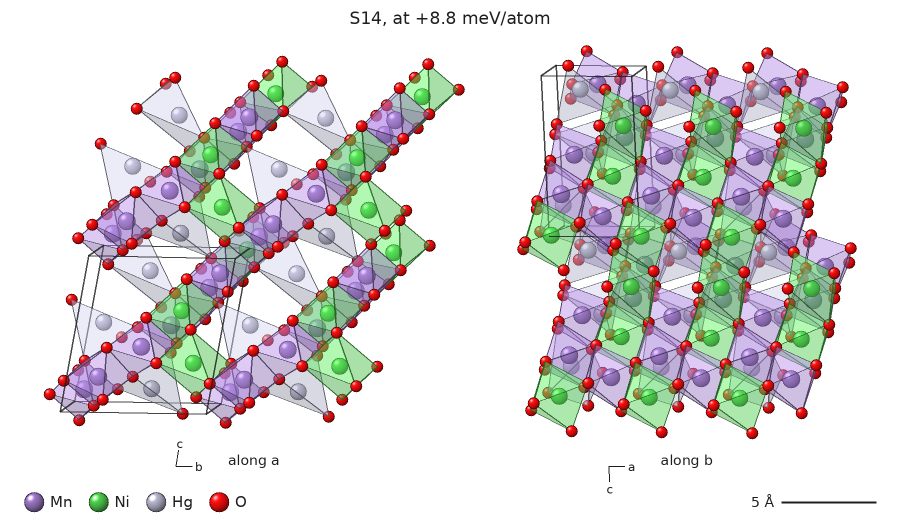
S14, at +8.8 meV/atom, seen along a (left) and along b (right), with its conventional cell outlined. Polyhedra are drawn round Mn, Ni and Hg.

S15, with 40 atoms in the cell that was calculated:
C2; a 8.652, b 4.996, c 19.572, α 90.0, β 98.6, γ 90.0
Mn 4c 0.045 0.002 0.137
Mn 4c 0.290 0.002 0.867
Mn 4c 0.380 0.502 0.640
Mn 4c 0.957 0.502 0.371
Ni 4c 0.911 0.502 0.235
Ni 4c 0.245 0.002 0.734
Hg 4c 0.657 0.001 0.969
Hg 4c 0.324 0.502 0.472
O 4c 0.088 0.336 0.312
O 4c 0.423 0.171 0.811
O 4c 0.610 0.645 0.811
O 4c 0.720 0.689 0.189
O 4c 0.342 0.304 0.922
O 4c 0.058 0.301 0.078
O 4c 0.359 0.401 0.078
O 4c 0.279 0.858 0.312
O 4c 0.945 0.811 0.312
O 4c 0.112 0.709 0.422
O 4c 0.491 0.691 0.578
O 4c 0.198 0.606 0.578
Mn has 6 O at 1.86–1.94 Å; Ni has 6 O at 1.99–2.17 Å; Hg has 6 O at 2.19–2.62 Å.
Volume 10.46 Å³/atom. Energy +8.8 meV/atom.
By those neighbours, the Mn polyhedra share edges with one another and form sheets; the Ni polyhedra share edges with one another and form sheets; the Hg polyhedra share edges with one another and form sheets. All the bonds between cations and anions together form a three-dimensional network.

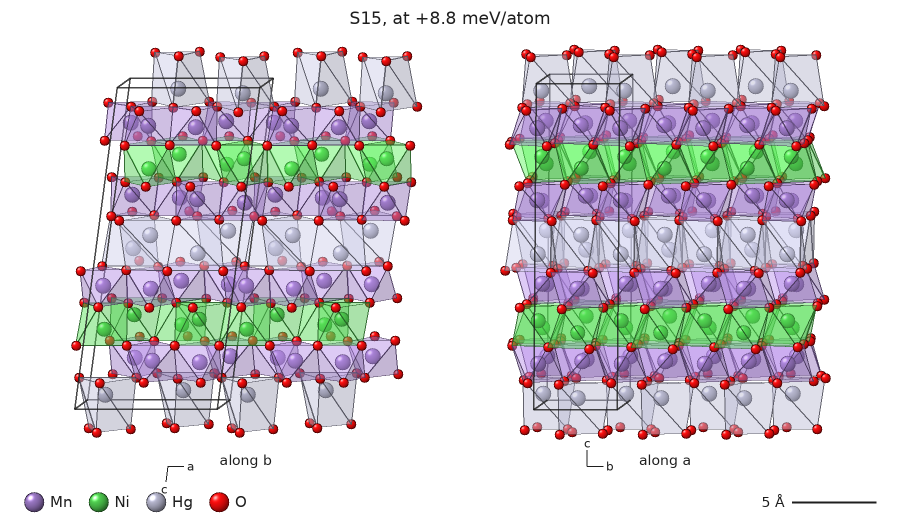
S15, at +8.8 meV/atom, seen along b (left) and along a (right), with its conventional cell outlined. Polyhedra are drawn round Mn, Ni and Hg.

S16, with 10 atoms in the cell that was calculated:
C2/m; a 5.001, b 8.687, c 5.801, α 90.0, β 90.2, γ 90.0
Mn 4h 0.000 0.176 0.500
Ni 2d 0.500 0.000 0.500
Hg 2a 0.000 0.000 0.000
O 8j 0.179 0.325 0.672
O 4i 0.142 0.000 0.678
Mn has 6 O at 1.86–1.98 Å; Ni has 6 O at 2.03–2.07 Å; Hg has 2 O at 2.00 Å.
Volume 12.60 Å³/atom. Energy +8.8 meV/atom.
By those neighbours, the Mn polyhedra share edges with one another and form sheets; no two Ni share an anion; no two Hg share an anion. All the bonds between cations and anions together form a three-dimensional network.

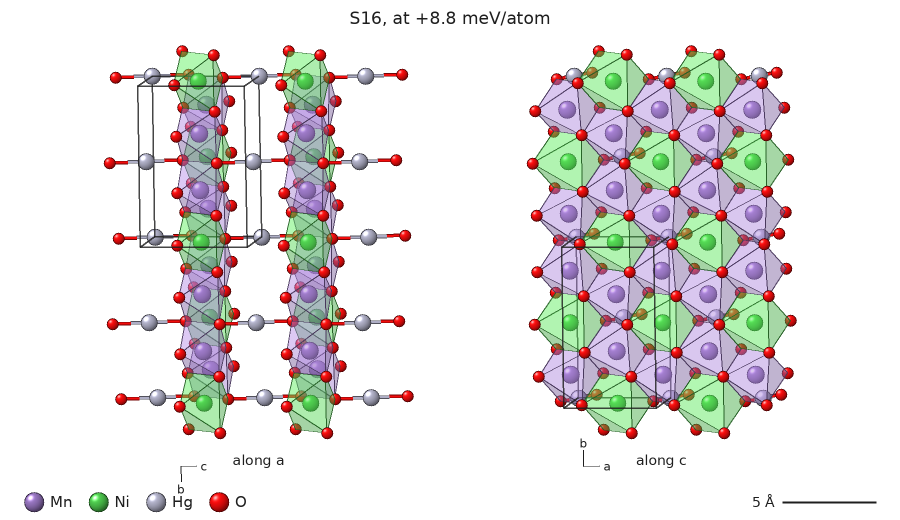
S16, at +8.8 meV/atom, seen along a (left) and along c (right), with its conventional cell outlined. Polyhedra are drawn round Mn and Ni.

S17, with 60 atoms in the cell that was calculated:
P1; a 4.994, b 5.014, c 34.533, α 90.5, β 90.4, γ 119.8
Mn 0.009 0.439 0.835
Mn 0.370 0.470 0.000
Mn 0.362 0.144 0.834
Mn 0.722 0.174 0.000
Mn 0.102 0.528 0.496
Mn 0.588 0.010 0.666
Mn 0.455 0.233 0.495
Mn 0.882 0.655 0.664
Mn 0.047 0.483 0.165
Mn 0.403 0.493 0.331
Mn 0.399 0.187 0.165
Mn 0.755 0.197 0.331
Ni 0.044 0.822 0.996
Ni 0.686 0.792 0.830
Ni 0.235 0.332 0.665
Ni 0.779 0.881 0.496
Ni 0.077 0.844 0.327
Ni 0.725 0.834 0.161
Hg 0.512 0.809 0.916
Hg 0.149 0.745 0.749
Hg 0.324 0.923 0.580
Hg 0.280 0.862 0.412
Hg 0.547 0.839 0.247
Hg 0.238 0.829 0.081
O 0.046 0.788 0.804
O 0.683 0.150 0.804
O 0.322 0.430 0.804
O 0.677 0.819 0.969
O 0.043 0.459 0.970
O 0.403 0.179 0.970
O 0.036 0.142 0.862
O 0.343 0.796 0.863
O 0.687 0.447 0.862
O 0.875 0.326 0.636
O 0.890 0.980 0.694
O 0.595 0.339 0.694
O 0.134 0.877 0.466
O 0.774 0.229 0.467
O 0.422 0.527 0.467
O 0.235 0.689 0.695
O 0.236 0.975 0.635
O 0.580 0.685 0.636
O 0.136 0.234 0.525
O 0.425 0.885 0.526
O 0.783 0.532 0.525
O 0.083 0.195 0.359
O 0.735 0.501 0.359
O 0.428 0.848 0.359
O 0.085 0.832 0.135
O 0.720 0.191 0.135
O 0.360 0.472 0.135
O 0.711 0.841 0.300
O 0.077 0.482 0.301
O 0.436 0.201 0.301
O 0.073 0.185 0.193
O 0.381 0.838 0.194
O 0.726 0.491 0.193
O 0.049 0.173 0.028
O 0.702 0.479 0.028
O 0.395 0.826 0.028
Mn has 6 O at 1.84–1.98 Å; Ni has 6 O at 2.02–2.07 Å; Hg has 2 O at 2.00–2.01 Å.
Volume 12.50 Å³/atom. Energy +8.9 meV/atom.
By those neighbours, the Mn polyhedra share edges with one another and form sheets; no two Ni share an anion; no two Hg share an anion. All the bonds between cations and anions together form a three-dimensional network.

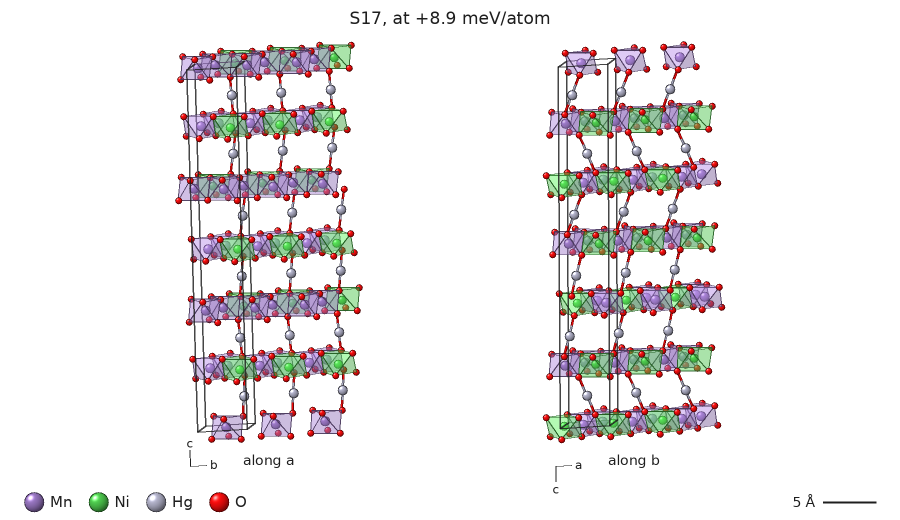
S17, at +8.9 meV/atom, seen along a (left) and along b (right), with its conventional cell outlined. Polyhedra are drawn round Mn and Ni.

S18, with 60 atoms in the cell that was calculated:
P1; a 4.992, b 5.013, c 34.470, α 88.9, β 86.4, γ 60.2
Mn 0.571 0.650 0.167
Mn 0.308 0.634 0.001
Mn 0.218 0.355 0.168
Mn 0.956 0.338 0.001
Mn 0.503 0.561 0.504
Mn 0.869 0.949 0.335
Mn 0.150 0.265 0.503
Mn 0.574 0.595 0.336
Mn 0.034 0.624 0.839
Mn 0.084 0.606 0.670
Mn 0.682 0.328 0.839
Mn 0.732 0.310 0.670
Ni 0.631 0.987 0.006
Ni 0.891 0.003 0.171
Ni 0.220 0.274 0.338
Ni 0.823 0.914 0.506
Ni 0.407 0.959 0.674
Ni 0.359 0.976 0.835
Hg 0.116 0.995 0.086
Hg 0.370 0.970 0.252
Hg 0.192 0.780 0.420
Hg 0.262 0.938 0.588
Hg 0.883 0.968 0.754
Hg 0.496 0.981 0.920
O 0.515 0.005 0.198
O 0.879 0.367 0.197
O 0.240 0.647 0.197
O 0.983 0.989 0.032
O 0.617 0.629 0.031
O 0.257 0.349 0.031
O 0.561 0.346 0.139
O 0.254 0.000 0.139
O 0.910 0.651 0.139
O 0.242 0.920 0.307
O 0.885 0.621 0.307
O 0.583 0.269 0.307
O 0.448 0.918 0.534
O 0.815 0.270 0.533
O 0.169 0.557 0.533
O 0.566 0.916 0.365
O 0.851 0.273 0.365
O 0.206 0.639 0.366
O 0.489 0.263 0.475
O 0.191 0.903 0.475
O 0.839 0.562 0.475
O 0.421 0.303 0.642
O 0.768 0.608 0.642
O 0.076 0.955 0.641
O 0.691 0.979 0.868
O 0.346 0.632 0.867
O 0.999 0.326 0.867
O 0.758 0.961 0.700
O 0.393 0.602 0.700
O 0.033 0.320 0.700
O 0.008 0.973 0.808
O 0.374 0.333 0.809
O 0.734 0.613 0.809
O 0.645 0.330 0.973
O 0.992 0.636 0.973
O 0.300 0.983 0.973
Mn has 6 O at 1.84–1.99 Å; Ni has 6 O at 2.01–2.07 Å; Hg has 2 O at 1.99–2.01 Å.
Volume 12.46 Å³/atom. Energy +8.9 meV/atom.
By those neighbours, the Mn polyhedra share edges with one another and form sheets; no two Ni share an anion; no two Hg share an anion. All the bonds between cations and anions together form a three-dimensional network.

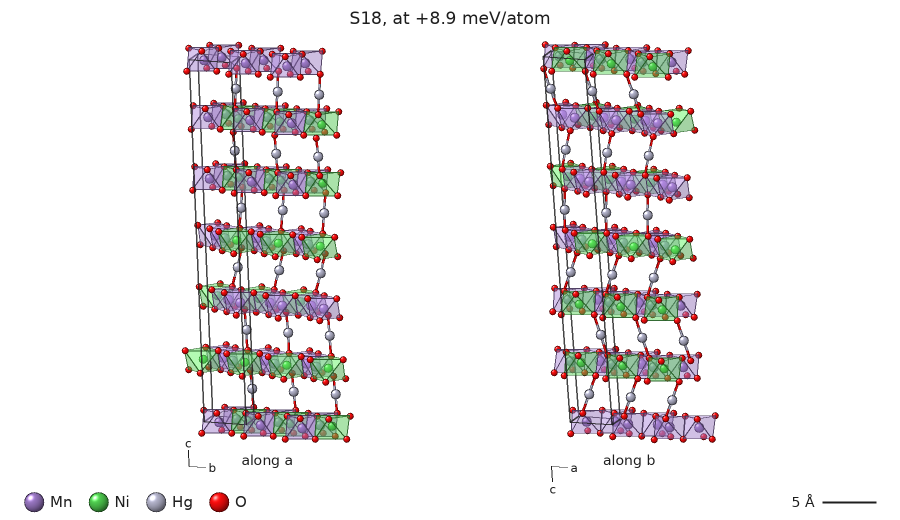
S18, at +8.9 meV/atom, seen along a (left) and along b (right), with its conventional cell outlined. Polyhedra are drawn round Mn and Ni.

S19, with 60 atoms in the cell that was calculated:
P1; a 4.993, b 5.015, c 34.593, α 89.1, β 86.5, γ 60.2
Mn 0.635 0.562 0.164
Mn 0.368 0.527 0.003
Mn 0.988 0.857 0.165
Mn 0.720 0.823 0.003
Mn 0.593 0.469 0.504
Mn 0.137 0.012 0.333
Mn 0.945 0.763 0.504
Mn 0.429 0.367 0.335
Mn 0.422 0.507 0.834
Mn 0.844 0.489 0.669
Mn 0.774 0.803 0.834
Mn 0.196 0.785 0.669
Ni 0.045 0.174 0.998
Ni 0.309 0.210 0.169
Ni 0.783 0.689 0.334
Ni 0.270 0.116 0.504
Ni 0.516 0.137 0.673
Ni 0.097 0.156 0.838
Hg 0.178 0.191 0.084
Hg 0.735 0.266 0.250
Hg 0.843 0.084 0.419
Hg 0.743 0.128 0.587
Hg 0.954 0.146 0.753
Hg 0.571 0.165 0.918
O 0.659 0.215 0.195
O 0.297 0.852 0.195
O 0.935 0.573 0.195
O 0.376 0.179 0.031
O 0.684 0.526 0.031
O 0.420 0.811 0.973
O 0.671 0.859 0.137
O 0.979 0.205 0.136
O 0.323 0.554 0.137
O 0.412 0.696 0.363
O 0.449 0.041 0.305
O 0.154 0.682 0.305
O 0.613 0.120 0.534
O 0.253 0.768 0.533
O 0.901 0.471 0.532
O 0.795 0.330 0.305
O 0.772 0.046 0.364
O 0.117 0.338 0.363
O 0.637 0.761 0.475
O 0.927 0.112 0.474
O 0.285 0.464 0.475
O 0.534 0.786 0.641
O 0.187 0.480 0.641
O 0.879 0.133 0.640
O 0.448 0.159 0.864
O 0.083 0.800 0.864
O 0.723 0.519 0.864
O 0.139 0.141 0.699
O 0.505 0.501 0.698
O 0.865 0.781 0.698
O 0.458 0.804 0.806
O 0.766 0.152 0.805
O 0.111 0.498 0.806
O 0.031 0.832 0.031
O 0.060 0.531 0.973
O 0.694 0.171 0.972
Mn has 6 O at 1.84–1.98 Å; Ni has 6 O at 2.02–2.07 Å; Hg has 2 O at 1.99–2.01 Å.
Volume 12.50 Å³/atom. Energy +8.9 meV/atom.
By those neighbours, the Mn polyhedra share edges with one another and form sheets; no two Ni share an anion; no two Hg share an anion. All the bonds between cations and anions together form a three-dimensional network.

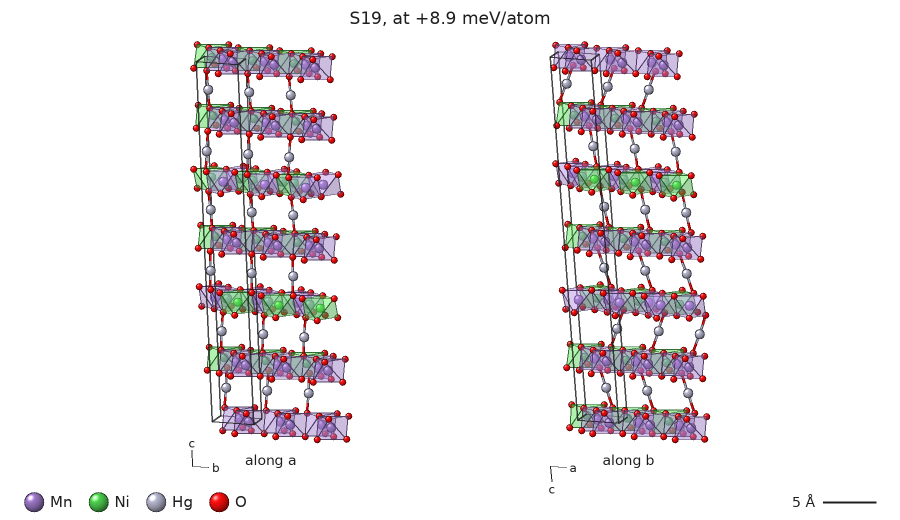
S19, at +8.9 meV/atom, seen along a (left) and along b (right), with its conventional cell outlined. Polyhedra are drawn round Mn and Ni.

S20, with 60 atoms in the cell that was calculated:
P1; a 4.992, b 5.014, c 34.434, α 90.3, β 90.4, γ 119.8
Mn 0.849 0.359 0.833
Mn 0.524 0.368 0.998
Mn 0.496 0.654 0.832
Mn 0.171 0.664 0.998
Mn 0.902 0.439 0.496
Mn 0.203 0.043 0.665
Mn 0.549 0.734 0.497
Mn 0.908 0.397 0.664
Mn 0.870 0.379 0.164
Mn 0.545 0.391 0.330
Mn 0.518 0.675 0.164
Mn 0.193 0.686 0.330
Ni 0.849 0.016 0.994
Ni 0.171 0.006 0.828
Ni 0.554 0.718 0.662
Ni 0.223 0.086 0.494
Ni 0.870 0.038 0.326
Ni 0.192 0.027 0.160
Hg 0.364 0.010 0.914
Hg 0.675 0.031 0.748
Hg 0.559 0.216 0.580
Hg 0.693 0.061 0.412
Hg 0.385 0.033 0.246
Hg 0.667 0.021 0.080
O 0.806 0.004 0.802
O 0.170 0.643 0.802
O 0.531 0.363 0.803
O 0.210 0.014 0.968
O 0.845 0.374 0.968
O 0.485 0.654 0.968
O 0.829 0.662 0.861
O 0.521 0.008 0.861
O 0.177 0.356 0.861
O 0.564 0.072 0.693
O 0.207 0.370 0.693
O 0.906 0.721 0.693
O 0.860 0.083 0.466
O 0.226 0.730 0.467
O 0.580 0.443 0.467
O 0.911 0.076 0.635
O 0.197 0.720 0.635
O 0.551 0.354 0.634
O 0.876 0.736 0.525
O 0.579 0.095 0.525
O 0.227 0.436 0.525
O 0.871 0.693 0.358
O 0.218 0.388 0.358
O 0.526 0.041 0.359
O 0.827 0.024 0.134
O 0.192 0.665 0.135
O 0.552 0.384 0.135
O 0.231 0.036 0.300
O 0.866 0.396 0.300
O 0.506 0.677 0.300
O 0.850 0.682 0.193
O 0.542 0.029 0.193
O 0.197 0.376 0.193
O 0.849 0.671 0.027
O 0.197 0.365 0.027
O 0.504 0.018 0.027
Mn has 6 O at 1.84–1.99 Å; Ni has 6 O at 2.01–2.07 Å; Hg has 2 O at 1.99–2.01 Å.
Volume 12.47 Å³/atom. Energy +8.9 meV/atom.
By those neighbours, the Mn polyhedra share edges with one another and form sheets; no two Ni share an anion; no two Hg share an anion. All the bonds between cations and anions together form a three-dimensional network.

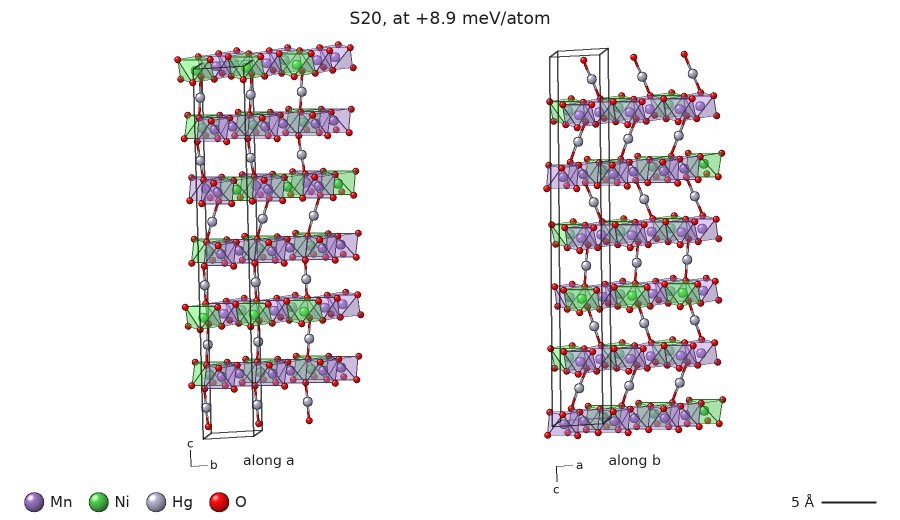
S20, at +8.9 meV/atom, seen along a (left) and along b (right), with its conventional cell outlined. Polyhedra are drawn round Mn and Ni.

S21, with 60 atoms in the cell that was calculated:
P1; a 4.991, b 5.014, c 34.444, α 89.2, β 86.1, γ 60.2
Mn 0.705 0.549 0.166
Mn 0.450 0.511 0.004
Mn 0.057 0.845 0.167
Mn 0.802 0.807 0.004
Mn 0.385 0.418 0.506
Mn 0.094 0.110 0.337
Mn 0.738 0.714 0.505
Mn 0.389 0.465 0.337
Mn 0.512 0.481 0.834
Mn 0.947 0.447 0.668
Mn 0.864 0.777 0.834
Mn 0.299 0.744 0.668
Ni 0.128 0.158 0.999
Ni 0.378 0.198 0.170
Ni 0.744 0.786 0.334
Ni 0.065 0.065 0.501
Ni 0.619 0.096 0.672
Ni 0.187 0.130 0.838
Hg 0.254 0.176 0.085
Hg 0.755 0.301 0.252
Hg 0.590 0.094 0.420
Hg 0.843 0.079 0.587
Hg 0.051 0.113 0.752
Hg 0.657 0.144 0.919
O 0.725 0.205 0.197
O 0.366 0.839 0.196
O 0.002 0.561 0.196
O 0.456 0.164 0.032
O 0.764 0.511 0.032
O 0.504 0.794 0.973
O 0.743 0.846 0.138
O 0.051 0.191 0.138
O 0.393 0.541 0.138
O 0.377 0.793 0.365
O 0.400 0.142 0.307
O 0.116 0.784 0.307
O 0.043 0.419 0.534
O 0.392 0.725 0.533
O 0.699 0.070 0.534
O 0.759 0.420 0.307
O 0.720 0.142 0.366
O 0.076 0.441 0.366
O 0.717 0.420 0.475
O 0.443 0.061 0.475
O 0.079 0.699 0.475
O 0.640 0.744 0.640
O 0.293 0.437 0.640
O 0.985 0.090 0.639
O 0.536 0.134 0.865
O 0.170 0.775 0.864
O 0.811 0.494 0.864
O 0.240 0.101 0.699
O 0.607 0.461 0.698
O 0.967 0.741 0.698
O 0.550 0.777 0.806
O 0.858 0.124 0.806
O 0.203 0.471 0.806
O 0.111 0.817 0.032
O 0.144 0.514 0.973
O 0.778 0.154 0.973
Mn has 6 O at 1.84–1.99 Å; Ni has 6 O at 2.01–2.07 Å; Hg has 2 O at 2.00–2.01 Å.
Volume 12.44 Å³/atom. Energy +8.9 meV/atom.

S22, with 40 atoms in the cell that was calculated:
P1; a 5.003, b 5.003, c 22.970, α 89.4, β 89.5, γ 60.2
Mn 0.499 0.815 0.498
Mn 0.204 0.461 0.497
Mn 0.475 0.173 0.250
Mn 0.179 0.820 0.248
Mn 0.672 0.332 0.002
Mn 0.319 0.036 0.001
Mn 0.024 0.305 0.754
Mn 0.671 0.010 0.752
Ni 0.852 0.138 0.504
Ni 0.828 0.494 0.254
Ni 0.998 0.684 0.997
Ni 0.347 0.657 0.747
Hg 0.909 0.589 0.625
Hg 0.839 0.963 0.375
Hg 0.740 0.762 0.125
Hg 0.525 0.672 0.876
O 0.507 0.487 0.456
O 0.851 0.794 0.455
O 0.852 0.499 0.543
O 0.209 0.775 0.543
O 0.202 0.138 0.455
O 0.489 0.138 0.543
O 0.823 0.847 0.206
O 0.183 0.497 0.294
O 0.178 0.148 0.207
O 0.467 0.854 0.294
O 0.481 0.498 0.207
O 0.828 0.130 0.295
O 0.646 0.687 0.045
O 0.994 0.329 0.957
O 0.995 0.029 0.044
O 0.361 0.685 0.956
O 0.637 0.046 0.957
O 0.344 0.332 0.044
O 0.709 0.301 0.708
O 0.346 0.021 0.708
O 0.692 0.657 0.796
O 0.349 0.306 0.795
O 0.986 0.657 0.708
O 0.999 0.001 0.795
Mn has 6 O at 1.84–1.99 Å; Ni has 6 O at 2.01–2.06 Å; Hg has 2 O at 2.00–2.01 Å.
Volume 12.48 Å³/atom. Energy +9.2 meV/atom.

S23, with 60 atoms in the cell that was calculated:
P3; a 5.024, b 5.024, c 28.598, α 90.0, β 90.0, γ 120.0
Mn 1c 0.667 0.333 0.093
Mn 1b 0.333 0.667 0.086
Mn 1a 0.000 0.000 0.249
Mn 1c 0.667 0.333 0.242
Mn 1b 0.333 0.667 0.428
Mn 1a 0.000 0.000 0.421
Mn 1c 0.667 0.333 0.584
Mn 1b 0.333 0.667 0.576
Mn 1a 0.000 0.000 0.749
Mn 1c 0.667 0.333 0.742
Mn 1b 0.333 0.667 0.913
Mn 1a 0.000 0.000 0.908
Ni 1a 0.000 0.000 0.157
Ni 1b 0.333 0.667 0.178
Ni 1c 0.667 0.333 0.492
Ni 1a 0.000 0.000 0.512
Ni 1b 0.333 0.667 0.677
Ni 1c 0.667 0.333 0.843
Hg 1a 0.000 0.000 0.021
Hg 1b 0.333 0.667 0.314
Hg 1c 0.667 0.333 0.355
Hg 1a 0.000 0.000 0.644
Hg 1b 0.333 0.667 0.808
Hg 1c 0.667 0.333 0.978
O 3d 0.635 0.652 0.126
O 3d 0.988 0.594 0.052
O 3d 0.927 0.272 0.283
O 3d 0.317 0.302 0.209
O 3d 0.302 0.985 0.461
O 3d 0.655 0.928 0.387
O 3d 0.583 0.599 0.619
O 3d 0.981 0.636 0.544
O 3d 0.915 0.263 0.785
O 3d 0.321 0.314 0.711
O 3d 0.259 0.934 0.949
O 3d 0.657 0.979 0.876
Mn has 6 O at 1.86–1.93 Å; Ni has 6 O at 1.99–2.21 Å; Hg has 6 O at 2.17–2.59 Å.
Volume 10.42 Å³/atom. Energy +9.2 meV/atom.

S24, with 40 atoms in the cell that was calculated:
P1; a 4.997, b 5.012, c 23.249, α 88.9, β 84.4, γ 60.2
Mn 0.333 0.859 0.500
Mn 0.685 0.154 0.499
Mn 0.880 0.886 0.746
Mn 0.232 0.181 0.746
Mn 0.376 0.297 0.997
Mn 0.668 0.652 0.001
Mn 0.778 0.810 0.251
Mn 0.131 0.105 0.252
Ni 0.009 0.507 0.500
Ni 0.554 0.535 0.752
Ni 0.022 0.975 0.999
Ni 0.457 0.457 0.246
Hg 0.584 0.483 0.374
Hg 0.430 0.522 0.624
Hg 0.978 0.572 0.873
Hg 0.051 0.399 0.125
O 0.339 0.164 0.543
O 0.392 0.498 0.455
O 0.030 0.148 0.457
O 0.679 0.849 0.457
O 0.625 0.515 0.544
O 0.988 0.866 0.543
O 0.171 0.901 0.791
O 0.895 0.542 0.791
O 0.233 0.526 0.704
O 0.926 0.179 0.704
O 0.531 0.182 0.791
O 0.578 0.873 0.704
O 0.698 0.322 0.956
O 0.002 0.337 0.043
O 0.042 0.614 0.955
O 0.347 0.627 0.042
O 0.641 0.987 0.042
O 0.403 0.963 0.955
O 0.084 0.812 0.294
O 0.778 0.466 0.294
O 0.116 0.448 0.207
O 0.840 0.091 0.207
O 0.433 0.117 0.294
O 0.479 0.810 0.207
Mn has 6 O at 1.84–1.98 Å; Ni has 6 O at 2.02–2.07 Å; Hg has 2 O at 2.00–2.01 Å.
Volume 12.56 Å³/atom. Energy +9.3 meV/atom.

S25, with 60 atoms in the cell that was calculated:
P1; a 4.989, b 5.021, c 34.631, α 88.6, β 86.4, γ 60.2
Mn 0.613 0.670 0.167
Mn 0.406 0.660 0.999
Mn 0.259 0.378 0.167
Mn 0.053 0.365 0.999
Mn 0.941 0.653 0.503
Mn 0.692 0.641 0.338
Mn 0.589 0.357 0.503
Mn 0.339 0.347 0.338
Mn 0.805 0.660 0.834
Mn 0.532 0.659 0.669
Mn 0.453 0.364 0.834
Mn 0.180 0.363 0.669
Ni 0.729 0.012 0.003
Ni 0.936 0.024 0.168
Ni 0.017 0.994 0.339
Ni 0.262 0.005 0.507
Ni 0.856 0.011 0.673
Ni 0.126 0.013 0.838
Hg 0.196 0.018 0.084
Hg 0.614 0.008 0.253
Hg 0.491 0.999 0.422
Hg 0.706 0.009 0.587
Hg 0.346 0.012 0.753
Hg 0.573 0.013 0.918
O 0.567 0.025 0.196
O 0.921 0.384 0.196
O 0.278 0.669 0.196
O 0.080 0.014 0.030
O 0.715 0.654 0.029
O 0.355 0.374 0.029
O 0.599 0.375 0.138
O 0.302 0.023 0.138
O 0.952 0.669 0.138
O 0.032 0.344 0.310
O 0.383 0.641 0.309
O 0.675 0.993 0.309
O 0.886 0.007 0.534
O 0.251 0.367 0.533
O 0.611 0.647 0.533
O 0.362 0.996 0.368
O 0.000 0.644 0.367
O 0.649 0.348 0.367
O 0.932 0.351 0.475
O 0.624 0.003 0.475
O 0.279 0.656 0.475
O 0.869 0.356 0.641
O 0.216 0.662 0.641
O 0.523 0.009 0.640
O 0.750 0.014 0.864
O 0.116 0.374 0.864
O 0.476 0.654 0.864
O 0.207 0.012 0.699
O 0.841 0.653 0.699
O 0.482 0.372 0.699
O 0.796 0.358 0.806
O 0.488 0.011 0.805
O 0.144 0.664 0.806
O 0.742 0.358 0.971
O 0.089 0.663 0.971
O 0.396 0.011 0.971
Mn has 6 O at 1.84–1.98 Å; Ni has 6 O at 2.02–2.06 Å; Hg has 2 O at 1.98–2.01 Å.
Volume 12.52 Å³/atom. Energy +9.5 meV/atom.

The lowest state's formation energy from the elements is -1.418 eV per atom. It lies at +25.4 meV/atom against the lowest mixture of the competing phases that were tried. At 0 K in this potential, Mn2NiHgO6 is unstable against decomposition into MnNiO3, Mn3Hg2O8 and HgO. In this potential, at 100, 200, 300, 450 and 600 K Mn2NiHgO6 is unstable, and would split into HgO, Mn3Hg2O8 and MnNiO3; at 750 and 900 K it is unstable, and would split into Mn2O3, MnNiO3, Hg gas and O2 gas.
